# Inelastic neutron scattering: YbTi6CoSbAuF36, polymorph F3

The nominal charges in YbTi6CoSbAuF36 are Yb +3, Ti +4, Co +3, Sb +3, Au +3 and F -1.

The phonons here are calculated in the learned interatomic potential that was used for the structure search.

A neutron that creates a phonon loses that phonon's energy, so the scattering at each momentum transfer Q maps the spectrum. For one mode of angular frequency ω and eigenvector e, the strength is |Σ b·exp(−Q·U·Q/2)·(Q·e)/√m|²·(n + 1)·ħ/(2ω). Σ runs over the primitive cell's N atoms, b is the natural element's coherent scattering length in pymatgen's table, U the atom's mean square displacement, m its mass and n the mode's occupation. The dynamical matrix is taken at Q with the atoms' positions in its phases, so e already holds the phase factor through which the atoms interfere. S(Q, E) is the sum of the strengths in an energy bin, averaged over the directions of Q, and divided by N and by the bin's width. Modes under 0.1 THz are left out.

Polymorph F3 is an ensemble of orderings, and the values are those of ordering F3-1 (P1, 46 atoms) alone. It stands for 96% of the weight at 300 K, which is its own and that of any other orderings that weren't calculated and are assigned to it. It is periodic, so disorder among the sites isn't included.

## Polymorph F3

The phonons are the learned potential's, from a supercell of 2990 atoms. In each of 40 shells of Q, 0.25 1/Å thick, 100 vectors were drawn at random. The table gives S(Q, E) in thousandths of fm² per meV and atom, averaged over ranges of Q in 1/Å. Empty rows are skipped. Below the optical modes the scattering comes from few of the vectors, and is the least sure. Warming fills the low modes, but its thermal factor also weakens every one-phonon line, so the warm spectrum can lie under the cold one at high energies.

| Energy (meV) | 20 K, Q 0 to 2 | 20 K, Q 2 to 4 | 20 K, Q 4 to 6 | 20 K, Q 6 to 8 | 20 K, Q 8 to 10 | 300 K, Q 2 to 10 |
| --- | --- | --- | --- | --- | --- | --- |
| 0.0 to 2.6 | 0.5 | 10.9 | 19.4 | 39.6 | 73.7 | 193.8 |
| 2.6 to 5.2 | 1.1 | 25.7 | 57.8 | 110.9 | 154.9 | 266.4 |
| 5.2 to 7.8 | 2.6 | 53.8 | 123.4 | 216.3 | 308.4 | 358.5 |
| 7.8 to 10.3 | 2.2 | 50.4 | 117.3 | 200.9 | 284.7 | 250.7 |
| 10.3 to 12.9 | 2.2 | 42.3 | 103.9 | 171.8 | 234.0 | 173.5 |
| 12.9 to 15.5 | 1.9 | 35.4 | 83.9 | 139.7 | 195.2 | 122.8 |
| 15.5 to 18.1 | 2.2 | 34.6 | 84.5 | 139.1 | 192.2 | 108.5 |
| 18.1 to 20.7 | 2.1 | 26.8 | 66.0 | 109.5 | 153.0 | 80.1 |
| 20.7 to 23.3 | 2.1 | 22.5 | 57.6 | 96.0 | 133.0 | 63.7 |
| 23.3 to 25.8 | 2.1 | 21.5 | 51.7 | 87.4 | 123.7 | 53.9 |
| 25.8 to 28.4 | 2.2 | 17.2 | 43.0 | 74.7 | 104.4 | 42.9 |
| 28.4 to 31.0 | 2.4 | 13.9 | 35.8 | 60.8 | 90.3 | 34.3 |
| 31.0 to 33.6 | 2.4 | 12.0 | 29.9 | 50.6 | 74.6 | 27.9 |
| 33.6 to 36.2 | 3.5 | 14.6 | 36.1 | 64.0 | 92.5 | 31.4 |
| 36.2 to 38.8 | 4.6 | 15.5 | 39.7 | 73.7 | 104.0 | 35.1 |
| 38.8 to 41.3 | 2.6 | 9.2 | 24.4 | 44.4 | 65.1 | 22.9 |
| 41.3 to 43.9 | 1.9 | 6.1 | 17.0 | 29.3 | 43.9 | 15.4 |
| 43.9 to 46.5 | 1.3 | 5.1 | 13.7 | 24.0 | 35.5 | 12.8 |
| 46.5 to 49.1 | 0.5 | 2.5 | 7.0 | 12.0 | 18.6 | 6.5 |
| 49.1 to 51.7 | 0.3 | 1.6 | 3.9 | 6.8 | 10.2 | 3.7 |
| 51.7 to 54.3 | 0.1 | 0.8 | 2.1 | 3.1 | 4.9 | 1.8 |
| 54.3 to 56.8 | 0.3 | 3.1 | 8.0 | 14.6 | 21.0 | 7.6 |
| 56.8 to 59.4 | 0.2 | 2.2 | 5.6 | 10.3 | 13.9 | 5.2 |
| 59.4 to 62.0 | 0.4 | 3.9 | 9.5 | 18.3 | 24.9 | 9.0 |
| 62.0 to 64.6 | 0.2 | 2.0 | 5.2 | 9.1 | 12.6 | 4.5 |
| 64.6 to 67.2 | 0.3 | 2.9 | 7.7 | 14.5 | 20.6 | 6.9 |
| 67.2 to 69.8 | 0.2 | 1.7 | 4.4 | 8.1 | 10.9 | 3.8 |
| 69.8 to 72.3 | 0.2 | 1.6 | 3.9 | 7.5 | 10.7 | 3.5 |
| 72.3 to 74.9 | 0.3 | 1.8 | 4.7 | 8.2 | 11.1 | 3.8 |
| 74.9 to 77.5 | 0.4 | 1.7 | 4.6 | 8.7 | 12.1 | 4.0 |
| 77.5 to 80.1 | 0.5 | 1.9 | 5.1 | 9.4 | 13.2 | 4.4 |
| 80.1 to 82.7 | 0.4 | 1.7 | 4.6 | 8.0 | 11.5 | 3.8 |
| 82.7 to 85.3 | 0.5 | 1.8 | 4.5 | 9.1 | 12.4 | 3.7 |
| 85.3 to 87.8 | 0.4 | 1.7 | 4.5 | 7.8 | 12.0 | 3.3 |
| 87.8 to 90.4 | 0.2 | 1.2 | 3.1 | 5.7 | 8.1 | 2.4 |
| 90.4 to 93.0 | 0.2 | 1.1 | 2.6 | 4.6 | 7.1 | 1.9 |
| 93.0 to 95.6 | 0.1 | 0.9 | 2.3 | 3.8 | 5.7 | 1.6 |
| 95.6 to 98.2 | 0.2 | 1.2 | 3.3 | 5.6 | 8.4 | 2.3 |
| 98.2 to 100.8 | 0.2 | 1.2 | 3.6 | 5.8 | 8.8 | 2.5 |
| 100.8 to 103.3 | 0.1 | 0.3 | 1.1 | 2.0 | 2.9 | 0.7 |

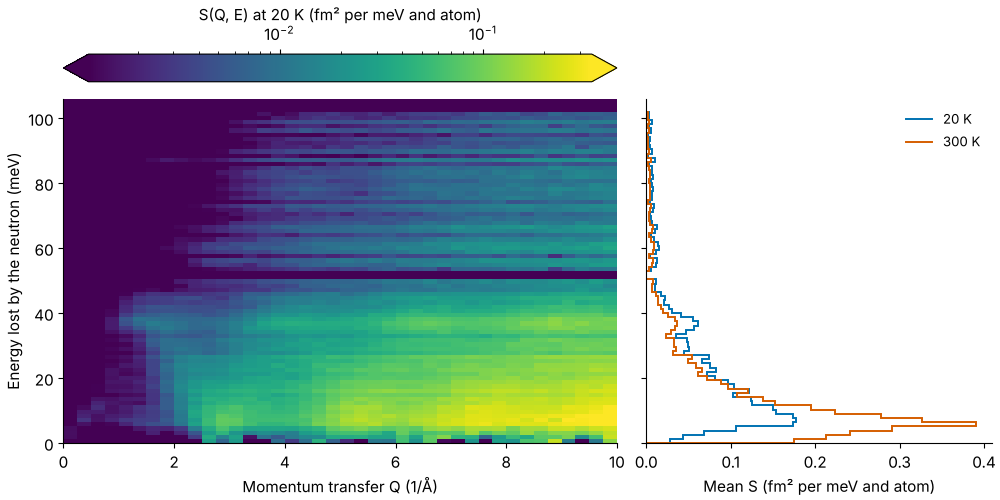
The coherent one-phonon scattering by a powder of F3 at 20 K (left, on a logarithmic scale), and its mean over Q from 2 to 10 1/Å at two temperatures (right). The speckle comes from sampling 100 vectors in each shell of Q.

These are the peaks of the mean spectrum at 20 K. A peak is a bin, 1.29 meV wide, that stands over three combined standard errors above the dip between it and any higher one. The search starts after the first bin that lies wholly above 0.1 THz, and at most the ten highest are listed.

| Energy (meV) | THz | S (fm² per meV and atom) | Standard error of S over ten batches of directions |
| --- | --- | --- | --- |
| 7.1 | 1.72 | 0.1769 | ±0.0024 |
| 16.1 | 3.90 | 0.1215 | ±0.0012 |
| 22.6 | 5.47 | 0.0820 | ±0.0012 |
| 26.5 | 6.40 | 0.0744 | ±0.0009 |
| 29.1 | 7.03 | 0.0510 | ±0.0006 |
| 36.8 | 8.90 | 0.0612 | ±0.0007 |
| 49.7 | 12.03 | 0.0113 | ±0.0003 |
| 56.2 | 13.59 | 0.0122 | ±0.0002 |
| 60.1 | 14.53 | 0.0148 | ±0.0003 |
| 66.5 | 16.09 | 0.0122 | ±0.0002 |

## Limits

As a test, six supercells were drawn from the harmonic phonons' own distribution of displacements, with zero-point motion. This is the rms force that the harmonic constants miss in them, as a share of the whole, at the first of 100, 300 and 600 K where it passes 40%. The test's supercell is smaller than the phonons', and has harmonic constants of its own. A large share need not shift an element's mean frequency much.

| T (K) | All atoms of F3 | F | Ti | Co | Sb | Yb | Au |
| --- | --- | --- | --- | --- | --- | --- | --- |
| 600 | 43% | 45% | 37% | 38% | 34% | 59% | 47% |

The bars cover the sampling alone. Incoherent scattering, absorption, scattering by several phonons and the modes' widths are left out, as is which Q and E an instrument can reach. In F3 43% of the rms force at 600 K isn't harmonic, so its values at that temperature and above are rough. No separate long-range electric term is added to the phonons, so the splitting of longitudinal from transverse optical modes is missing at Γ and rough near it. The potential has no spins, and magnetic scattering is left out.
